# Thermal conductivity of the lattice: Al2ZnW3O13, polymorph F2

The DFT runs are in VASP (r²SCAN+rVV10).

The nominal charges in Al2ZnW3O13 are Al +3, Zn +2, W +6 and O -2.

The phonons here are calculated in the learned interatomic potential that was used for the structure search.

Phonons carry heat in two ways. Each mode travels as a particle until it is scattered, which gives κ = Σ c·v·v·τ/V from its heat capacity c, group velocity v and lifetime τ. Where branches lie closer together than their widths, heat also passes between them like a wave. That second part, the coherence, comes from the terms of the Green–Kubo formula that join two different branches at one wave vector, each weighted by a Lorentzian of their difference in frequency with the sum of their widths. It is negligible in simple crystals, but its share grows with temperature, and it can dominate in large or soft cells. Both need the modes' widths, and so the cubic part of the energy.

Polymorph F2's values are those of ordering F2-1 (P1, 38 atoms) alone. It stands for 100% of the weight at 300 K, which is its own and that of any other orderings that weren't calculated and are assigned to it. It is periodic, so disorder among the sites isn't included.

## Polymorph F2

The structure (38 atoms in the primitive cell) is at rest in the potential, and its harmonic constants come from a supercell of 3344 atoms.

### How anharmonic it is

Six supercells were drawn at each temperature from the harmonic phonons' own distribution of displacements, with zero-point motion and without modes under 0.3 THz. The measure is the rms of the force that the harmonic constants miss, over the rms of the whole force. The test's supercell is smaller than the phonons', and has harmonic constants of its own. Perturbation theory is taken here to be rough where that passes 0.4.

| T (K) | All atoms | O | Al | Zn | W |
| --- | --- | --- | --- | --- | --- |
| 100 | 0.164 | 0.153 | 0.218 | 0.248 | 0.163 |
| 300 | 0.209 | 0.199 | 0.274 | 0.310 | 0.203 |
| 600 | 0.362 | 0.344 | 0.352 | 0.760 | 0.262 |

### Third-order force constants

Each atom of the primitive cell was moved by ±0.03 Å along each axis, together with each atom within 5.05 Å of it, in a supercell of 190 atoms. That took 67,536 supercells. From the force F on a third atom, Φ = −[F(+,+) − F(+,−) − F(−,+) + F(−,−)]/(4h²), where h is the step. The constants were kept for the 44,744 ordered sets of three atoms, the first in the primitive cell, that all lie within that range of one another. They should not depend on the order of the three, and averaging over the orders changed them by 0.29%. They should also sum to zero over any one atom, since moving the whole crystal costs nothing. The cut-off breaks that rule slightly, and restoring it changed them by 1.35%.

### Widths

A mode decays into two others, or merges with one, at a rate given by the golden rule, and its width is that rate over 2π. The sum runs over a mesh of 120 wave vectors, of which 62 are distinct, with tetrahedra for the conservation of energy. Natural isotopes add a width that doesn't depend on temperature. Widths here are full widths in THz, and a lifetime is τ = 1/(2π × width). These are the optical modes at Γ. The rule fails for a mode that is wider than its frequency, and overstates the isotopes' width in a flat branch. No separate long-range electric term is added to the phonons, so the splitting of longitudinal from transverse optical modes is missing at Γ and rough near it.

| Mode | THz | Width at 100 K | 300 K | 600 K | From isotopes | Lifetime at 300 K (ps) |
| --- | --- | --- | --- | --- | --- | --- |
| 4 | 1.87 | 0.0492 | 0.1841 | 0.3812 | 0.0021 | 0.855 |
| 5 | 2.20 | 0.0052 | 0.0321 | 0.0732 | 0.0001 | 4.94 |
| 6 | 2.65 | 0.0110 | 0.0598 | 0.1327 | 0.0003 | 2.65 |
| 7 | 3.00 | 0.0158 | 0.0789 | 0.1724 | 0.0011 | 1.99 |
| 8 | 3.16 | 0.0151 | 0.0756 | 0.1679 | 0.0006 | 2.09 |
| 9 | 3.33 | 0.0106 | 0.0561 | 0.1270 | 0.0002 | 2.82 |
| 10 | 3.45 | 0.0093 | 0.0534 | 0.1216 | 0.0007 | 2.94 |
| 11 | 3.84 | 0.0641 | 0.2151 | 0.4426 | 0.0002 | 0.739 |
| 12 | 3.85 | 0.0207 | 0.0827 | 0.1759 | 0.0003 | 1.92 |
| 13 | 3.97 | 0.0075 | 0.0436 | 0.1002 | 0.0010 | 3.57 |
| 14 | 4.23 | 0.0175 | 0.0799 | 0.1723 | 0.0050 | 1.87 |
| 15 | 4.38 | 0.0112 | 0.0597 | 0.1338 | 0.0011 | 2.62 |
| 16 | 4.79 | 0.0123 | 0.0620 | 0.1372 | 0.0011 | 2.52 |
| 17 | 5.06 | 0.0191 | 0.0867 | 0.1887 | 0.0013 | 1.81 |
| 18 | 5.32 | 0.0856 | 0.2804 | 0.5757 | 0.0058 | 0.556 |
| 19 | 5.36 | 0.0184 | 0.0791 | 0.1719 | 0.0016 | 1.97 |
| 20 | 5.44 | 0.0154 | 0.0720 | 0.1595 | 0.0000 | 2.21 |
| 21 | 5.75 | 0.0367 | 0.1419 | 0.3009 | 0.0007 | 1.12 |
| 22 | 5.91 | 0.0221 | 0.0929 | 0.2001 | 0.0012 | 1.69 |
| 23 | 5.93 | 0.0224 | 0.0972 | 0.2101 | 0.0002 | 1.63 |
| 24 | 6.35 | 0.0211 | 0.1017 | 0.2273 | 0.0001 | 1.56 |
| 25 | 6.38 | 0.0271 | 0.1092 | 0.2349 | 0.0002 | 1.46 |
| 26 | 6.62 | 0.0530 | 0.2023 | 0.4296 | 0.0012 | 0.782 |
| 27 | 6.72 | 0.0331 | 0.1424 | 0.3089 | 0.0015 | 1.11 |
| 28 | 6.87 | 0.0282 | 0.1219 | 0.2658 | 0.0012 | 1.29 |
| 29 | 6.97 | 0.0360 | 0.1388 | 0.2959 | 0.0010 | 1.14 |
| 30 | 7.21 | 0.0309 | 0.1222 | 0.2645 | 0.0027 | 1.27 |
| 31 | 7.39 | 0.0375 | 0.1388 | 0.2966 | 0.0024 | 1.13 |
| 32 | 7.48 | 0.0284 | 0.1234 | 0.2704 | 0.0017 | 1.27 |
| 33 | 7.58 | 0.0552 | 0.1887 | 0.3966 | 0.0005 | 0.841 |
| 34 | 7.86 | 0.0381 | 0.1461 | 0.3134 | 0.0009 | 1.08 |
| 35 | 7.93 | 0.0451 | 0.1718 | 0.3705 | 0.0008 | 0.922 |
| 36 | 8.04 | 0.0270 | 0.1021 | 0.2194 | 0.0016 | 1.54 |
| 37 | 8.14 | 0.0921 | 0.2766 | 0.5642 | 0.0003 | 0.575 |
| 38 | 8.32 | 0.0336 | 0.1305 | 0.2810 | 0.0003 | 1.22 |
| 39 | 8.51 | 0.0349 | 0.1332 | 0.2863 | 0.0008 | 1.19 |
| 40 | 8.63 | 0.0304 | 0.1112 | 0.2379 | 0.0007 | 1.42 |
| 41 | 8.75 | 0.0388 | 0.1342 | 0.2839 | 0.0005 | 1.18 |
| 42 | 9.00 | 0.0445 | 0.1454 | 0.3057 | 0.0022 | 1.08 |
| 43 | 9.13 | 0.0344 | 0.1240 | 0.2657 | 0.0008 | 1.28 |
| 44 | 9.25 | 0.0348 | 0.1381 | 0.3022 | 0.0002 | 1.15 |
| 45 | 9.28 | 0.0500 | 0.1776 | 0.3758 | 0.0005 | 0.894 |
| 46 | 9.63 | 0.0524 | 0.1901 | 0.4071 | 0.0004 | 0.836 |
| 47 | 9.83 | 0.0771 | 0.2805 | 0.5967 | 0.0010 | 0.566 |
| 48 | 9.89 | 0.0547 | 0.1832 | 0.3856 | 0.0004 | 0.867 |
| 49 | 10.11 | 0.0381 | 0.1301 | 0.2770 | 0.0010 | 1.21 |
| 50 | 10.32 | 0.0741 | 0.2287 | 0.4768 | 0.0004 | 0.695 |
| 51 | 10.37 | 0.0668 | 0.2240 | 0.4743 | 0.0004 | 0.709 |
| 52 | 10.61 | 0.0674 | 0.2023 | 0.4216 | 0.0011 | 0.783 |
| 53 | 10.76 | 0.0546 | 0.1731 | 0.3650 | 0.0006 | 0.916 |
| 54 | 10.97 | 0.0623 | 0.1905 | 0.3970 | 0.0010 | 0.831 |
| 55 | 11.24 | 0.0778 | 0.2422 | 0.5064 | 0.0007 | 0.655 |
| 56 | 11.40 | 0.0977 | 0.2896 | 0.6035 | 0.0019 | 0.546 |
| 57 | 11.52 | 0.0686 | 0.2242 | 0.4793 | 0.0006 | 0.708 |
| 58 | 11.61 | 0.0628 | 0.2006 | 0.4265 | 0.0004 | 0.792 |
| 59 | 11.73 | 0.0523 | 0.1629 | 0.3447 | 0.0007 | 0.973 |
| 60 | 11.91 | 0.0719 | 0.2213 | 0.4648 | 0.0009 | 0.716 |
| 61 | 11.98 | 0.0844 | 0.2495 | 0.5231 | 0.0007 | 0.636 |
| 62 | 12.06 | 0.0765 | 0.2493 | 0.5265 | 0.0004 | 0.637 |
| 63 | 12.44 | 0.1387 | 0.3855 | 0.7929 | 0.0006 | 0.412 |
| 64 | 12.70 | 0.1091 | 0.3180 | 0.6639 | 0.0000 | 0.501 |
| 65 | 12.84 | 0.0909 | 0.2652 | 0.5589 | 0.0007 | 0.599 |
| 66 | 13.04 | 0.0783 | 0.2385 | 0.5104 | 0.0005 | 0.666 |
| 67 | 13.24 | 0.1103 | 0.2917 | 0.5975 | 0.0005 | 0.545 |
| 68 | 13.43 | 0.1217 | 0.3355 | 0.6966 | 0.0003 | 0.474 |
| 69 | 13.61 | 0.0962 | 0.2772 | 0.5775 | 0.0002 | 0.574 |
| 70 | 13.75 | 0.1123 | 0.3327 | 0.6980 | 0.0011 | 0.477 |
| 71 | 13.82 | 0.1010 | 0.2696 | 0.5554 | 0.0010 | 0.588 |
| 72 | 14.16 | 0.1354 | 0.3512 | 0.7239 | 0.0017 | 0.451 |
| 73 | 14.30 | 0.0957 | 0.2551 | 0.5336 | 0.0006 | 0.622 |
| 74 | 14.44 | 0.1219 | 0.3347 | 0.7202 | 0.0015 | 0.473 |
| 75 | 14.77 | 0.1043 | 0.3069 | 0.6698 | 0.0016 | 0.516 |
| 76 | 14.88 | 0.1147 | 0.2993 | 0.6213 | 0.0017 | 0.529 |
| 77 | 15.15 | 0.1476 | 0.3835 | 0.7915 | 0.0049 | 0.410 |
| 78 | 15.25 | 0.1286 | 0.3330 | 0.6818 | 0.0001 | 0.478 |
| 79 | 15.35 | 0.1551 | 0.3834 | 0.7996 | 0.0018 | 0.413 |
| 80 | 15.61 | 0.1361 | 0.3448 | 0.7022 | 0.0016 | 0.460 |
| 81 | 15.91 | 0.1343 | 0.3226 | 0.6585 | 0.0014 | 0.491 |
| 82 | 15.98 | 0.1399 | 0.3186 | 0.6337 | 0.0020 | 0.497 |
| 83 | 16.16 | 0.1668 | 0.3951 | 0.7850 | 0.0024 | 0.400 |
| 84 | 16.25 | 0.1261 | 0.3226 | 0.6536 | 0.0038 | 0.488 |
| 85 | 16.55 | 0.1458 | 0.3328 | 0.6583 | 0.0000 | 0.478 |
| 86 | 16.85 | 0.1478 | 0.3422 | 0.6867 | 0.0013 | 0.463 |
| 87 | 17.20 | 0.2146 | 0.4537 | 0.8837 | 0.0025 | 0.349 |
| 88 | 17.53 | 0.1658 | 0.3837 | 0.7588 | 0.0039 | 0.411 |
| 89 | 17.88 | 0.1894 | 0.4343 | 0.8540 | 0.0022 | 0.365 |
| 90 | 18.28 | 0.2271 | 0.5101 | 0.9954 | 0.0000 | 0.312 |
| 91 | 18.58 | 0.2075 | 0.5013 | 1.0013 | 0.0022 | 0.316 |
| 92 | 19.07 | 0.2334 | 0.5114 | 0.9942 | 0.0013 | 0.310 |
| 93 | 19.71 | 0.2563 | 0.5151 | 0.9775 | 0.0024 | 0.308 |
| 94 | 20.38 | 0.2940 | 0.5950 | 1.1306 | 0.0022 | 0.266 |
| 95 | 21.02 | 0.2445 | 0.4766 | 0.9017 | 0.0089 | 0.328 |
| 96 | 21.27 | 0.2203 | 0.4117 | 0.7686 | 0.0133 | 0.375 |
| 97 | 21.50 | 0.2347 | 0.4291 | 0.7982 | 0.0056 | 0.366 |
| 98 | 21.83 | 0.2683 | 0.4834 | 0.8951 | 0.0015 | 0.328 |
| 99 | 22.28 | 0.2566 | 0.4549 | 0.8324 | 0.0012 | 0.349 |
| 100 | 22.55 | 0.3215 | 0.5493 | 0.9948 | 0.0019 | 0.289 |
| 101 | 22.92 | 0.3064 | 0.5338 | 0.9688 | 0.0091 | 0.293 |
| 102 | 23.93 | 0.3312 | 0.5506 | 0.9876 | 0.0029 | 0.288 |
| 103 | 24.28 | 0.3738 | 0.6021 | 1.0629 | 0.0000 | 0.264 |
| 104 | 25.28 | 0.2785 | 0.4512 | 0.7991 | 0.0081 | 0.346 |
| 105 | 25.55 | 0.2263 | 0.4205 | 0.7795 | 0.0092 | 0.370 |
| 106 | 26.57 | 0.2688 | 0.4895 | 0.8944 | 0.0135 | 0.316 |
| 107 | 27.06 | 0.1855 | 0.2951 | 0.5183 | 0.0000 | 0.539 |
| 108 | 27.80 | 0.4239 | 0.5693 | 0.9361 | 0.0158 | 0.272 |
| 109 | 28.18 | 0.3000 | 0.4206 | 0.7006 | 0.0198 | 0.361 |
| 110 | 28.65 | 0.3529 | 0.4998 | 0.8329 | 0.0078 | 0.314 |
| 111 | 28.87 | 0.3441 | 0.4525 | 0.7335 | 0.0174 | 0.339 |
| 112 | 29.17 | 0.3250 | 0.4723 | 0.7917 | 0.0246 | 0.320 |
| 113 | 29.38 | 0.3065 | 0.4084 | 0.6636 | 0.0105 | 0.380 |
| 114 | 29.61 | 0.3777 | 0.4903 | 0.7881 | 0.0064 | 0.320 |

Over the whole mesh at 300 K, with the branches numbered by frequency and the means weighted by heat capacity:

| Branch | Mean THz | Heat capacity (kJ/(m³ K)) | Mean speed (km/s) | Mean width (THz) | Particle conductivity (mW/(m K)) |
| --- | --- | --- | --- | --- | --- |
| 1 | 1.59 | 31.4 | 1.254 | 0.0987 | 410.4 |
| 2 | 1.82 | 31.4 | 1.772 | 0.0333 | 437.1 |
| 3 | 2.06 | 31.3 | 1.339 | 0.0643 | 156.4 |
| 4 | 2.32 | 31.5 | 0.973 | 0.0469 | 66.0 |
| 5 | 2.55 | 31.4 | 0.978 | 0.0363 | 59.3 |
| 6 | 2.79 | 31.3 | 0.824 | 0.0448 | 51.3 |
| 7 | 2.98 | 31.3 | 0.681 | 0.0508 | 22.9 |
| 8 | 3.14 | 31.2 | 0.611 | 0.0597 | 16.0 |
| 9 | 3.28 | 31.1 | 0.443 | 0.0755 | 5.8 |
| 10 | 3.41 | 31.1 | 0.529 | 0.1157 | 6.6 |
| 11 | 3.58 | 31.0 | 0.590 | 0.1156 | 7.7 |
| 12 | 3.73 | 30.9 | 0.630 | 0.0978 | 9.3 |
| 13 | 3.99 | 30.8 | 0.574 | 0.0772 | 8.8 |
| 14 | 4.21 | 30.7 | 0.531 | 0.0755 | 8.3 |
| 15 | 4.43 | 30.6 | 0.490 | 0.0771 | 6.3 |
| 16 | 4.58 | 30.5 | 0.528 | 0.0776 | 8.1 |
| 17 | 4.87 | 30.3 | 0.637 | 0.0946 | 8.9 |
| 18 | 5.10 | 30.1 | 0.584 | 0.1100 | 6.8 |
| 19 | 5.29 | 30.0 | 0.473 | 0.1165 | 3.8 |
| 20 | 5.56 | 29.8 | 0.482 | 0.1189 | 4.2 |
| 21 | 5.73 | 29.7 | 0.343 | 0.1366 | 1.9 |
| 22 | 5.87 | 29.6 | 0.426 | 0.1376 | 2.8 |
| 23 | 6.06 | 29.5 | 0.462 | 0.1456 | 3.0 |
| 24 | 6.26 | 29.3 | 0.479 | 0.1611 | 2.8 |
| 25 | 6.44 | 29.2 | 0.449 | 0.1341 | 3.2 |
| 26 | 6.62 | 29.0 | 0.401 | 0.1231 | 2.6 |
| 27 | 6.75 | 28.9 | 0.488 | 0.1292 | 3.7 |
| 28 | 6.90 | 28.8 | 0.553 | 0.1186 | 4.9 |
| 29 | 7.04 | 28.7 | 0.499 | 0.1238 | 3.8 |
| 30 | 7.18 | 28.6 | 0.544 | 0.1226 | 4.6 |
| 31 | 7.34 | 28.4 | 0.403 | 0.1227 | 2.6 |
| 32 | 7.47 | 28.3 | 0.466 | 0.1241 | 3.3 |
| 33 | 7.60 | 28.2 | 0.408 | 0.1344 | 2.4 |
| 34 | 7.75 | 28.1 | 0.538 | 0.1372 | 3.6 |
| 35 | 7.92 | 27.9 | 0.554 | 0.1443 | 3.8 |
| 36 | 8.06 | 27.8 | 0.538 | 0.1484 | 3.7 |
| 37 | 8.23 | 27.6 | 0.463 | 0.1590 | 2.5 |
| 38 | 8.39 | 27.5 | 0.495 | 0.1621 | 2.8 |
| 39 | 8.52 | 27.4 | 0.500 | 0.1470 | 3.0 |
| 40 | 8.66 | 27.2 | 0.467 | 0.1660 | 2.5 |
| 41 | 8.80 | 27.1 | 0.529 | 0.1561 | 3.3 |
| 42 | 8.95 | 26.9 | 0.476 | 0.1670 | 2.3 |
| 43 | 9.11 | 26.8 | 0.554 | 0.1801 | 2.9 |
| 44 | 9.30 | 26.6 | 0.507 | 0.1814 | 2.5 |
| 45 | 9.49 | 26.4 | 0.471 | 0.1749 | 2.4 |
| 46 | 9.67 | 26.2 | 0.504 | 0.1757 | 2.5 |
| 47 | 9.82 | 26.0 | 0.444 | 0.1913 | 1.7 |
| 48 | 9.97 | 25.9 | 0.497 | 0.1990 | 2.0 |
| 49 | 10.13 | 25.7 | 0.488 | 0.1924 | 2.0 |
| 50 | 10.28 | 25.6 | 0.432 | 0.1892 | 1.6 |
| 51 | 10.42 | 25.4 | 0.488 | 0.1955 | 2.1 |
| 52 | 10.62 | 25.2 | 0.516 | 0.1983 | 2.2 |
| 53 | 10.80 | 25.0 | 0.475 | 0.2129 | 1.8 |
| 54 | 11.00 | 24.8 | 0.566 | 0.2273 | 2.2 |
| 55 | 11.19 | 24.6 | 0.511 | 0.2273 | 2.0 |
| 56 | 11.40 | 24.3 | 0.467 | 0.2460 | 1.4 |
| 57 | 11.55 | 24.2 | 0.346 | 0.2234 | 0.8 |
| 58 | 11.67 | 24.0 | 0.359 | 0.2272 | 1.0 |
| 59 | 11.81 | 23.9 | 0.443 | 0.2186 | 1.4 |
| 60 | 11.96 | 23.7 | 0.463 | 0.2378 | 1.5 |
| 61 | 12.14 | 23.5 | 0.600 | 0.2313 | 2.3 |
| 62 | 12.33 | 23.3 | 0.500 | 0.2551 | 1.4 |
| 63 | 12.52 | 23.0 | 0.534 | 0.2836 | 1.5 |
| 64 | 12.81 | 22.7 | 0.520 | 0.2717 | 1.5 |
| 65 | 12.98 | 22.5 | 0.558 | 0.2704 | 1.7 |
| 66 | 13.17 | 22.3 | 0.552 | 0.2772 | 1.5 |
| 67 | 13.35 | 22.1 | 0.535 | 0.3124 | 1.5 |
| 68 | 13.51 | 21.9 | 0.474 | 0.3145 | 1.1 |
| 69 | 13.69 | 21.7 | 0.529 | 0.2898 | 1.5 |
| 70 | 13.86 | 21.5 | 0.501 | 0.2757 | 1.3 |
| 71 | 14.01 | 21.3 | 0.476 | 0.3102 | 1.0 |
| 72 | 14.15 | 21.1 | 0.556 | 0.3179 | 1.4 |
| 73 | 14.38 | 20.9 | 0.417 | 0.3258 | 0.7 |
| 74 | 14.57 | 20.6 | 0.554 | 0.3176 | 1.3 |
| 75 | 14.82 | 20.4 | 0.456 | 0.3179 | 0.9 |
| 76 | 14.99 | 20.1 | 0.433 | 0.3125 | 0.8 |
| 77 | 15.17 | 19.9 | 0.510 | 0.3558 | 1.0 |
| 78 | 15.34 | 19.7 | 0.429 | 0.3434 | 0.7 |
| 79 | 15.51 | 19.5 | 0.458 | 0.3532 | 0.8 |
| 80 | 15.67 | 19.4 | 0.431 | 0.3643 | 0.6 |
| 81 | 15.88 | 19.1 | 0.468 | 0.3686 | 0.7 |
| 82 | 16.06 | 18.9 | 0.366 | 0.3483 | 0.5 |
| 83 | 16.21 | 18.7 | 0.370 | 0.3798 | 0.4 |
| 84 | 16.42 | 18.5 | 0.372 | 0.3594 | 0.5 |
| 85 | 16.68 | 18.2 | 0.463 | 0.3705 | 0.7 |
| 86 | 16.91 | 17.9 | 0.500 | 0.4020 | 0.7 |
| 87 | 17.29 | 17.5 | 0.619 | 0.3909 | 1.3 |
| 88 | 17.60 | 17.1 | 0.761 | 0.3971 | 1.7 |
| 89 | 18.01 | 16.6 | 0.802 | 0.4603 | 1.5 |
| 90 | 18.51 | 16.1 | 0.838 | 0.5143 | 1.5 |
| 91 | 18.96 | 15.6 | 0.899 | 0.5211 | 1.7 |
| 92 | 19.54 | 14.9 | 1.099 | 0.5364 | 2.6 |
| 93 | 20.06 | 14.4 | 1.071 | 0.5280 | 2.7 |
| 94 | 20.55 | 13.9 | 1.249 | 0.5103 | 3.4 |
| 95 | 20.94 | 13.5 | 0.668 | 0.4802 | 0.9 |
| 96 | 21.28 | 13.1 | 0.580 | 0.4524 | 0.7 |
| 97 | 21.63 | 12.8 | 0.812 | 0.4764 | 1.2 |
| 98 | 22.02 | 12.4 | 1.007 | 0.5164 | 1.6 |
| 99 | 22.43 | 12.0 | 0.845 | 0.4969 | 1.1 |
| 100 | 22.89 | 11.6 | 0.828 | 0.5139 | 1.1 |
| 101 | 23.37 | 11.1 | 1.334 | 0.5431 | 2.5 |
| 102 | 24.00 | 10.5 | 0.852 | 0.5480 | 0.9 |
| 103 | 24.60 | 10.0 | 1.094 | 0.5813 | 1.7 |
| 104 | 25.44 | 9.3 | 0.770 | 0.4892 | 0.7 |
| 105 | 26.04 | 8.8 | 1.649 | 0.5092 | 3.2 |
| 106 | 26.68 | 8.4 | 0.835 | 0.4457 | 1.2 |
| 107 | 27.34 | 7.9 | 1.039 | 0.3902 | 1.6 |
| 108 | 27.85 | 7.5 | 0.591 | 0.5216 | 0.3 |
| 109 | 28.22 | 7.3 | 0.543 | 0.4938 | 0.3 |
| 110 | 28.59 | 7.0 | 0.721 | 0.4559 | 0.6 |
| 111 | 28.95 | 6.8 | 0.485 | 0.5035 | 0.2 |
| 112 | 29.19 | 6.6 | 0.503 | 0.4834 | 0.2 |
| 113 | 29.48 | 6.5 | 0.795 | 0.4439 | 0.7 |
| 114 | 29.92 | 6.2 | 1.251 | 0.4907 | 1.8 |

The heat capacity comes to 2.55 MJ/(m³ K), and the last column to 1.47 W/(m K). The mean mode moves at 0.59 km/s and has a width of 0.22 THz, against a mean spacing between branches of 30.63/114 = 0.27 THz. Weighted by the particle conductivity, the median speed is 2.77 km/s, the median lifetime 7.6 ps and the median mean free path 23 nm.

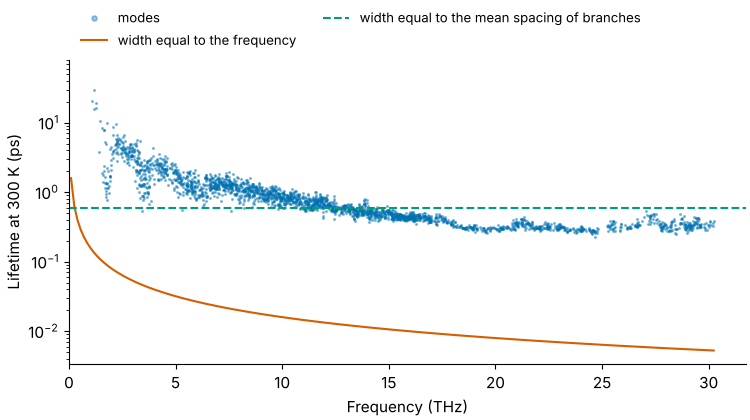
The lifetimes at 300 K of 2,500 modes of F2, picked at random from the mesh's distinct wave vectors. Modes below the dashed line overlap their neighbours, as do some above it where branches crowd. Below the solid line a mode would hardly oscillate, and none of those drawn lies there.

### The conductivity

Conductivities are in W/(m K). x, y and z are the Cartesian axes in which the conventional cell's unit vectors are a = (1.000, 0.000, 0.000), b = (0.486, 0.874, 0.000), c = (0.152, 0.088, 0.984).

| T (K) | xx | yy | zz | yz | xz | xy | Mean as particles | Mean between branches | Mean in total | Width ÷ frequency, capped at 100%, mean by heat capacity |
| --- | --- | --- | --- | --- | --- | --- | --- | --- | --- | --- |
| 50 | 19.372 | 21.941 | 14.006 | −0.524 | 0.891 | 0.243 | 18.428 | 0.012 | 18.440 | 0.2% |
| 100 | 6.585 | 7.109 | 4.679 | −0.191 | 0.223 | −0.047 | 6.035 | 0.089 | 6.124 | 0.6% |
| 150 | 3.903 | 4.144 | 2.808 | −0.128 | 0.120 | −0.076 | 3.400 | 0.218 | 3.618 | 0.9% |
| 200 | 2.908 | 3.059 | 2.147 | −0.106 | 0.089 | −0.078 | 2.352 | 0.352 | 2.705 | 1.3% |
| 300 | 2.167 | 2.256 | 1.707 | −0.096 | 0.066 | −0.071 | 1.474 | 0.569 | 2.043 | 2.1% |
| 400 | 1.884 | 1.950 | 1.568 | −0.097 | 0.056 | −0.065 | 1.087 | 0.713 | 1.801 | 2.9% |
| 500 | 1.734 | 1.788 | 1.503 | −0.100 | 0.050 | −0.059 | 0.866 | 0.809 | 1.675 | 3.6% |
| 600 | 1.639 | 1.684 | 1.463 | −0.101 | 0.045 | −0.055 | 0.721 | 0.875 | 1.595 | 4.3% |
| 750 | 1.546 | 1.581 | 1.424 | −0.100 | 0.040 | −0.049 | 0.577 | 0.940 | 1.517 | 5.4% |
| 900 | 1.484 | 1.510 | 1.396 | −0.099 | 0.036 | −0.044 | 0.481 | 0.983 | 1.464 | 6.5% |

At 300 K the principal values are 1.68, 2.13 and 2.32, and the terms between branches give 28% of the mean. From 300 to 600 K the mean goes as T to the power −0.36, where particles with a classical heat capacity would give −1. The value at 50 K hangs on few modes, and is the least sure.

With the heat capacity C, the mean conductivity gives the diffusivity κ/C, which sets how fast a change of temperature spreads, and the effusivity √(κC), which sets how much heat a surface takes up.

| T (K) | κ (W/(m K)) | C (MJ/(m³ K)) | Diffusivity (mm²/s) | Effusivity (W √s/(m² K)) |
| --- | --- | --- | --- | --- |
| 100 | 6.12 | 0.912 | 6.72 | 2360 |
| 300 | 2.04 | 2.55 | 0.801 | 2280 |
| 600 | 1.60 | 3.26 | 0.489 | 2280 |

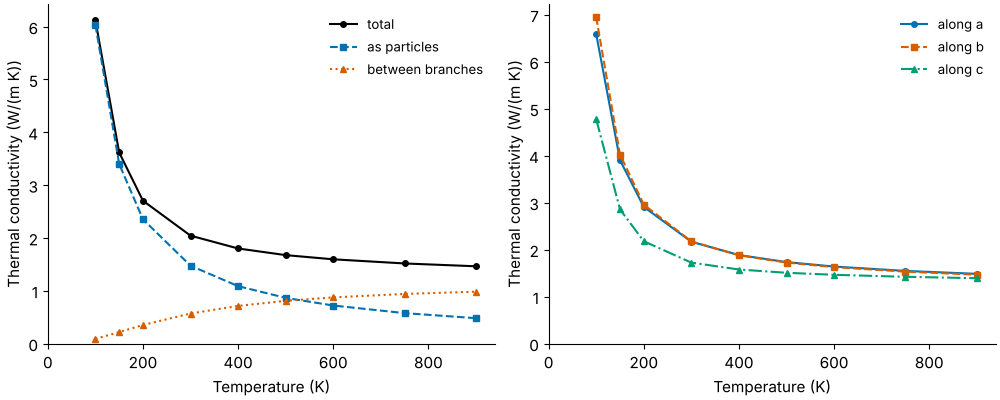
The lattice's thermal conductivity of F2, from the first run (on a mesh, with Lorentzian lines), as the mean over directions with its two parts (left), and in total along the conventional cell's axes (right).

### Which phonons carry it

| Frequency (THz) | Particle conductivity at 300 K (mW/(m K)) |
| --- | --- |
| 0.00 to 1.53 | 714.6 |
| 1.53 to 3.05 | 487.1 |
| 3.05 to 4.58 | 75.2 |
| 4.58 to 6.11 | 34.2 |
| 6.11 to 7.63 | 33.9 |
| 7.63 to 9.16 | 30.4 |
| 9.16 to 10.68 | 19.5 |
| 10.68 to 12.21 | 14.6 |
| 12.21 to 13.74 | 11.3 |
| 13.74 to 15.26 | 8.7 |
| 15.26 to 16.79 | 4.8 |
| 16.79 to 18.32 | 5.2 |
| 18.32 to 19.84 | 5.9 |
| 19.84 to 21.37 | 7.4 |
| 21.37 to 22.89 | 4.9 |
| 22.89 to 24.42 | 4.2 |
| 24.42 to 25.95 | 3.4 |
| 25.95 to 27.47 | 4.3 |
| 27.47 to 29.00 | 1.8 |
| 29.00 to 30.53 | 2.9 |

| Mean free path up to (nm) | Share of the particle conductivity |
| --- | --- |
| 0.24 | 0.8% |
| 0.48 | 4.5% |
| 0.96 | 10.8% |
| 1.9 | 16.6% |
| 3.9 | 21.5% |
| 7.7 | 30.7% |
| 15 | 38.9% |
| 31 | 53.0% |
| 62 | 74.3% |

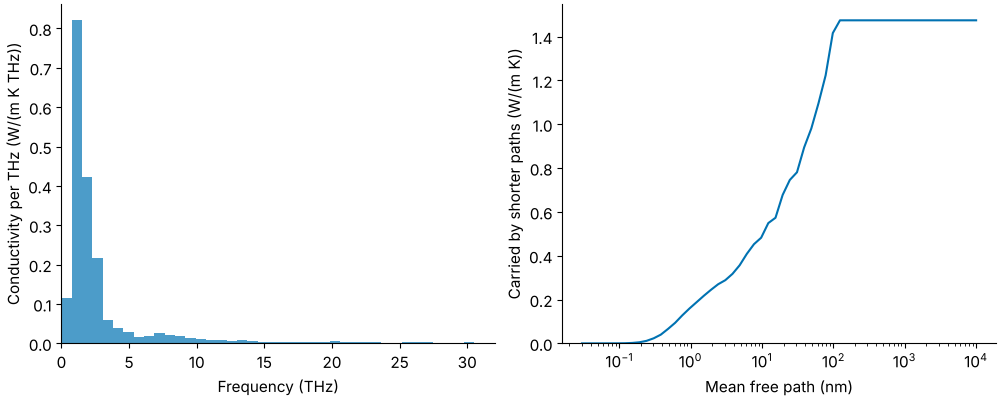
Which phonons of F2 carry the particle part of the conductivity at 300 K, by frequency (left) and accumulated over mean free path (right). Half of it comes from under 1.6 THz, and half from paths shorter than 23 nm.

Walls a distance L apart add a rate of about v/L to each mode. This is the mean conductivity with them, taking the terms between branches as unchanged, beside that of an isotopically pure crystal.

| T (K) | Large crystal | L = 10 nm | L = 30 nm | L = 100 nm | L = 1,000 nm | No isotopes |
| --- | --- | --- | --- | --- | --- | --- |
| 100 | 6.12 | 0.932 | 1.66 | 2.83 | 5.19 | 6.25 |
| 300 | 2.04 | 1.17 | 1.43 | 1.72 | 1.99 | 2.05 |
| 600 | 1.60 | 1.27 | 1.40 | 1.51 | 1.58 | 1.60 |

### Convergence

At 300 K, as means over directions in W/(m K):

| Run | Wave vectors | Range of the constants (Å) | As particles | Between branches | Total |
| --- | --- | --- | --- | --- | --- |
| Main | 120 | 5.05 | 1.474 | 0.569 | 2.043 |
| Coarser mesh | 48 | 5.05 | 1.223 | 0.556 | 1.779 |
| Coarser mesh and shorter range | 48 | 4.14 | 1.137 | 0.566 | 1.703 |

The bar below also uses the test against r²SCAN+rVV10 that was made for the thermal expansion, in which the potential's harmonic forces were 0.98 times DFT's, and its anharmonic ones 0.97 times.

The runs' differences give an error bar on the mean at 300 K. Where the finer mesh gives more, what a mesh misses is taken to go as its spacing. The particle part goes as the harmonic constants to the power 3.5, over the square of the cubic ones, and the coherence roughly as the root of the harmonic ones. Scaling each set to match DFT's forces gives the last two rows.

| Source | Arithmetic | Change (W/(m K)) |
| --- | --- | --- |
| Mesh, carried on to an endless one | (2.043 − 1.779)/(∛(120/48) − 1) | 0.739 |
| Range of the constants | 1.703 − 1.779 | −0.076 |
| The potential against DFT, in the particle part | 1.474 × (0.97²/0.98^3.5 − 1) | 0.015 |
| The potential against DFT, in the coherence | 0.569 × (1/√0.98 − 1) | 0.006 |

The root of the sum of their squares is 0.743 W/(m K).

A finite mesh misses the longest sound waves, and relaxation times treat collisions that keep the crystal momentum as if they resisted the flow. Both tend to make the value too low, and leaving out four-phonon scattering and defects makes it too high.

## The polymorph's values

At 300 K the mean is 2.0 ± 0.7 W/(m K). That bar is the mean's alone, and covers the mesh and the range of the third-order constants, and the potential's difference from DFT. It doesn't cover the harmonic supercell's size, four-phonon scattering, the shift of frequencies with temperature or defects, which may matter more.

At 300 K F2 conducts 2.17, 2.17 and 1.72 W/(m K) along its conventional axes a, b and c. Half of its particle part comes from mean free paths under 23 nm, and grains of 30 nm would bring the mean down to 1.43 W/(m K).

In F2 a coarser mesh changes the value at 300 K by −13%, so it isn't converged to better than that. With the force constants interpolated between the supercell's own wave vectors, F2 has imaginary modes down to 0.15i THz, which are left out of any sum that meets them. At q = (−1/18, 1/18, −1/18) in the conventional cell's reciprocal axes, interpolation gives 0.15i THz, and a supercell that holds that wave vector gives 0.50 THz. So that mode is an artefact of the interpolation. For Zn in F2 76% of the rms force isn't harmonic at 600 K, so that element's motion is rough from there. No separate long-range electric term is added to the phonons, so the splitting of longitudinal from transverse optical modes is missing at Γ and rough near it. The values are for a perfect crystal, and assume that the phase survives at each temperature.


